# Inelastic neutron scattering: Mn2Si3S9O, polymorph F2

The nominal charges in Mn2Si3S9O are Mn +4, Si +4, S -2 and O -2.

The phonons here are calculated in the learned interatomic potential that was used for the structure search.

A neutron that creates a phonon loses that phonon's energy, so the scattering at each momentum transfer Q maps the spectrum. For one mode of angular frequency ω and eigenvector e, the strength is |Σ b·exp(−Q·U·Q/2)·(Q·e)/√m|²·(n + 1)·ħ/(2ω). Σ runs over the primitive cell's N atoms, b is the natural element's coherent scattering length in pymatgen's table, U the atom's mean square displacement, m its mass and n the mode's occupation. The dynamical matrix is taken at Q with the atoms' positions in its phases, so e already holds the phase factor through which the atoms interfere. S(Q, E) is the sum of the strengths in an energy bin, averaged over the directions of Q, and divided by N and by the bin's width. Modes under 0.1 THz are left out.

Polymorph F2's values are those of ordering F2-1 (P1, 30 atoms) alone. It stands for 100% of the weight at 300 K, which is its own and that of any other orderings that weren't calculated and are assigned to it. It is periodic, so disorder among the sites isn't included.

## Polymorph F2

The phonons are the learned potential's, from a supercell of 1800 atoms. In each of 40 shells of Q, 0.25 1/Å thick, 100 vectors were drawn at random. The table gives S(Q, E) in thousandths of fm² per meV and atom, averaged over ranges of Q in 1/Å. Empty rows are skipped. Below the optical modes the scattering comes from few of the vectors, and is the least sure. Warming fills the low modes, but its thermal factor also weakens every one-phonon line, so the warm spectrum can lie under the cold one at high energies.

| Energy (meV) | 20 K, Q 0 to 2 | 20 K, Q 2 to 4 | 20 K, Q 4 to 6 | 20 K, Q 6 to 8 | 20 K, Q 8 to 10 | 300 K, Q 2 to 10 |
| --- | --- | --- | --- | --- | --- | --- |
| 0.0 to 2.6 | 0.5 | 3.9 | 15.1 | 20.6 | 37.2 | 94.0 |
| 2.6 to 5.2 | 2.8 | 19.0 | 47.9 | 93.3 | 139.0 | 207.4 |
| 5.2 to 7.8 | 3.2 | 19.0 | 53.5 | 91.8 | 143.5 | 146.4 |
| 7.8 to 10.4 | 2.5 | 13.8 | 38.0 | 66.7 | 98.3 | 77.8 |
| 10.4 to 13.0 | 2.1 | 11.7 | 29.6 | 56.4 | 77.9 | 53.3 |
| 13.0 to 15.7 | 1.5 | 9.8 | 24.7 | 44.9 | 66.2 | 38.0 |
| 15.7 to 18.3 | 1.0 | 6.5 | 16.2 | 30.6 | 45.1 | 23.1 |
| 18.3 to 20.9 | 0.8 | 6.4 | 15.9 | 29.5 | 45.1 | 21.5 |
| 20.9 to 23.5 | 0.5 | 5.5 | 13.8 | 24.5 | 37.9 | 16.9 |
| 23.5 to 26.1 | 0.5 | 4.9 | 11.9 | 20.9 | 30.8 | 13.0 |
| 26.1 to 28.7 | 0.5 | 5.6 | 13.3 | 24.0 | 34.9 | 13.6 |
| 28.7 to 31.3 | 0.5 | 5.2 | 12.6 | 23.7 | 33.5 | 12.5 |
| 31.3 to 33.9 | 0.3 | 3.1 | 7.8 | 13.8 | 22.3 | 7.9 |
| 33.9 to 36.5 | 0.3 | 3.4 | 8.7 | 14.4 | 22.8 | 7.8 |
| 36.5 to 39.1 | 0.4 | 3.7 | 9.5 | 16.2 | 24.4 | 7.3 |
| 39.1 to 41.7 | 0.6 | 5.0 | 11.7 | 20.0 | 28.4 | 8.3 |
| 41.7 to 44.4 | 0.2 | 1.5 | 3.4 | 6.2 | 9.2 | 2.9 |
| 44.4 to 47.0 | 0.1 | 0.6 | 1.4 | 2.3 | 3.6 | 1.1 |
| 47.0 to 49.6 | 0.1 | 0.8 | 1.8 | 3.2 | 4.7 | 1.5 |
| 49.6 to 52.2 | 0.2 | 1.1 | 3.1 | 5.0 | 7.7 | 2.4 |
| 52.2 to 54.8 | 0.2 | 1.0 | 3.3 | 5.0 | 8.0 | 2.5 |
| 57.4 to 60.0 | 0.3 | 1.2 | 4.1 | 6.4 | 9.2 | 2.9 |
| 60.0 to 62.6 | 0.2 | 0.8 | 2.5 | 4.1 | 5.8 | 1.8 |
| 62.6 to 65.2 | 0.2 | 0.9 | 2.9 | 4.5 | 7.0 | 2.1 |
| 65.2 to 67.8 | 0.3 | 1.6 | 4.9 | 7.9 | 12.1 | 3.8 |
| 67.8 to 70.4 | 0.4 | 1.5 | 4.8 | 7.6 | 12.1 | 3.9 |
| 70.4 to 73.1 | 0.3 | 1.4 | 4.3 | 6.3 | 10.6 | 3.2 |
| 73.1 to 75.7 | 0.0 | 0.2 | 0.8 | 1.2 | 1.8 | 0.6 |
| 75.7 to 78.3 | 0.2 | 0.8 | 2.6 | 4.4 | 6.3 | 2.0 |
| 80.9 to 83.5 | 0.1 | 0.6 | 1.6 | 2.9 | 4.1 | 1.4 |
| 86.1 to 88.7 | 0.1 | 0.8 | 1.8 | 3.7 | 5.0 | 1.5 |
| 130.5 to 133.1 | 0.1 | 0.7 | 1.2 | 2.8 | 3.7 | 1.1 |
| 133.1 to 135.7 | 0.1 | 0.6 | 1.1 | 2.7 | 2.8 | 0.9 |
| 138.3 to 140.9 | 0.2 | 1.3 | 2.2 | 5.3 | 6.1 | 1.8 |

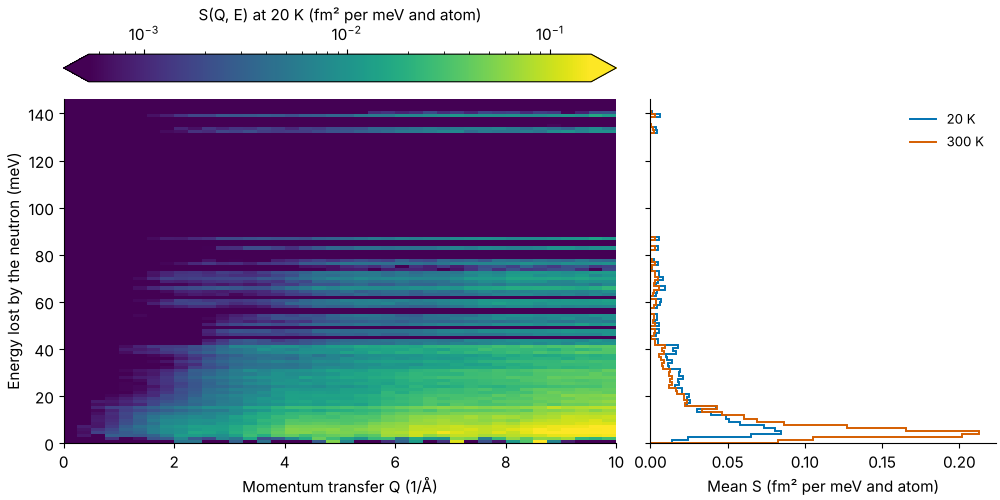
The coherent one-phonon scattering by a powder of F2 at 20 K (left, on a logarithmic scale), and its mean over Q from 2 to 10 1/Å at two temperatures (right). The speckle comes from sampling 100 vectors in each shell of Q.

These are the peaks of the mean spectrum at 20 K. A peak is a bin, 1.30 meV wide, that stands over three combined standard errors above the dip between it and any higher one. The search starts after the first bin that lies wholly above 0.1 THz, and at most the ten highest are listed.

| Energy (meV) | THz | S (fm² per meV and atom) | Standard error of S over ten batches of directions |
| --- | --- | --- | --- |
| 4.6 | 1.10 | 0.0847 | ±0.0020 |
| 15.0 | 3.63 | 0.0426 | ±0.0006 |
| 17.6 | 4.26 | 0.0257 | ±0.0003 |
| 28.0 | 6.78 | 0.0210 | ±0.0003 |
| 34.6 | 8.36 | 0.0139 | ±0.0002 |
| 38.5 | 9.31 | 0.0166 | ±0.0004 |
| 41.1 | 9.94 | 0.0179 | ±0.0004 |
| 60.7 | 14.67 | 0.0066 | ±0.0001 |
| 65.9 | 15.93 | 0.0096 | ±0.0002 |
| 69.8 | 16.88 | 0.0080 | ±0.0002 |

## Limits

As a test, six supercells were drawn from the harmonic phonons' own distribution of displacements, with zero-point motion. This is the rms force that the harmonic constants miss in them, as a share of the whole, at the first of 100, 300 and 600 K where it passes 40%. The test's supercell is smaller than the phonons', and has harmonic constants of its own. A large share need not shift an element's mean frequency much.

| T (K) | All atoms of F2 | O | Si | S | Mn |
| --- | --- | --- | --- | --- | --- |
| 600 | 32% | 33% | 31% | 32% | 42% |

The bars cover the sampling alone. Incoherent scattering, absorption, scattering by several phonons and the modes' widths are left out, as is which Q and E an instrument can reach. For Mn in F2 42% of the rms force isn't harmonic at 600 K, so that element's motion is rough from there. No separate long-range electric term is added to the phonons, so the splitting of longitudinal from transverse optical modes is missing at Γ and rough near it. The potential has no spins, and magnetic scattering is left out.
